# Local structure and the atoms' vibrations: K6Rb6Tl6Hg7Au7F32, polymorph F1

The nominal charges in K6Rb6Tl6Hg7Au7F32 are K +1, Rb +1, Tl +1, Hg +1, Au +1 and F -1.

The phonons here are calculated in the learned interatomic potential that was used for the structure search.

Total scattering and X-ray absorption fine structure see distances between atoms, blurred by vibration. Neighbours tend to move together, so the blur is less than their separate motions would give. For two atoms joined by the unit vector d, the mean square relative displacement is σ² = d·U₁·d + d·U₂·d − 2⟨(d·u₁)(d·u₂)⟩, where U is an atom's own mean square displacement and the last term is summed over all the phonons with their phases.

Polymorph F1 is an ensemble of orderings, and the values are those of ordering F1-27 (P1, 64 atoms) alone. It stands for 94% of the weight at 300 K, which is its own and that of any other orderings that weren't calculated and are assigned to it. It is periodic, so disorder among the sites isn't included.

## Polymorph F1

The phonons are the learned potential's, from a supercell of 2368 atoms and a mesh of 10×6×4 wave vectors. Distances are those of its static structure, with no thermal expansion.

### Near contacts

Each row is a set of contacts that symmetry makes equal, in the first shell of its two elements. Two elements are listed if their shortest distance is within 1.25 times the larger of their nearest-neighbour distances. A shell ends at the widest gap in their distances that begins within 1.35 times the shortest. σ² is in Å². The last column is the share of the two atoms' separate motion at 300 K that their moving together removes.

| Pair | Length (Å) | In the primitive cell | σ² at 20 K | σ² at 100 K | σ² at 200 K | σ² at 300 K | σ² at 450 K | σ² at 600 K | Correlation |
| --- | --- | --- | --- | --- | --- | --- | --- | --- | --- |
| F–F | 2.568 | 1 | 0.0056 | 0.0064 | 0.0085 | 0.0112 | 0.0157 | 0.0204 | 74% |
| K–F | 2.501 | 1 | 0.0053 | 0.0059 | 0.0082 | 0.0110 | 0.0157 | 0.0206 | 78% |
| K–F | 2.519 | 1 | 0.0052 | 0.0058 | 0.0080 | 0.0107 | 0.0153 | 0.0200 | 72% |
| K–F | 2.533 | 1 | 0.0053 | 0.0061 | 0.0085 | 0.0115 | 0.0164 | 0.0215 | 71% |
| K–F | 2.548 | 1 | 0.0061 | 0.0071 | 0.0102 | 0.0141 | 0.0203 | 0.0267 | 82% |
| K–F | 2.548 | 1 | 0.0058 | 0.0066 | 0.0094 | 0.0129 | 0.0185 | 0.0242 | 70% |
| K–F | 2.550 | 1 | 0.0059 | 0.0067 | 0.0096 | 0.0132 | 0.0190 | 0.0249 | 72% |
| K–F | 2.568 | 1 | 0.0059 | 0.0068 | 0.0098 | 0.0135 | 0.0194 | 0.0255 | 74% |
| K–F | 2.573 | 1 | 0.0061 | 0.0070 | 0.0102 | 0.0141 | 0.0204 | 0.0268 | 65% |
| K–F | 2.577 | 1 | 0.0061 | 0.0071 | 0.0103 | 0.0143 | 0.0206 | 0.0270 | 66% |
| K–F | 2.581 | 1 | 0.0057 | 0.0069 | 0.0101 | 0.0140 | 0.0201 | 0.0264 | 60% |
| K–F | 2.601 | 1 | 0.0063 | 0.0074 | 0.0109 | 0.0151 | 0.0217 | 0.0286 | 65% |
| K–F | 2.609 | 1 | 0.0061 | 0.0075 | 0.0112 | 0.0156 | 0.0225 | 0.0296 | 59% |
| K–F | 2.618 | 1 | 0.0064 | 0.0076 | 0.0112 | 0.0156 | 0.0225 | 0.0296 | 60% |
| K–F | 2.622 | 1 | 0.0069 | 0.0085 | 0.0130 | 0.0183 | 0.0266 | 0.0351 | 56% |
| K–F | 2.631 | 1 | 0.0070 | 0.0085 | 0.0130 | 0.0183 | 0.0265 | 0.0350 | 59% |
| K–F | 2.639 | 1 | 0.0074 | 0.0093 | 0.0145 | 0.0205 | 0.0299 | 0.0394 | 60% |
| K–F | 2.652 | 1 | 0.0073 | 0.0090 | 0.0139 | 0.0196 | 0.0286 | 0.0377 | 58% |
| K–F | 2.656 | 1 | 0.0076 | 0.0098 | 0.0154 | 0.0218 | 0.0319 | 0.0421 | 56% |
| K–F | 2.703 | 1 | 0.0082 | 0.0108 | 0.0175 | 0.0249 | 0.0365 | 0.0483 | 46% |
| K–F | 2.705 | 1 | 0.0069 | 0.0099 | 0.0160 | 0.0228 | 0.0334 | 0.0441 | 38% |
| K–F | 2.707 | 1 | 0.0082 | 0.0113 | 0.0185 | 0.0264 | 0.0388 | 0.0513 | 43% |
| K–F | 2.714 | 1 | 0.0089 | 0.0122 | 0.0202 | 0.0291 | 0.0427 | 0.0566 | 56% |
| K–F | 2.725 | 1 | 0.0085 | 0.0124 | 0.0207 | 0.0297 | 0.0437 | 0.0579 | 45% |
| K–F | 2.727 | 1 | 0.0083 | 0.0118 | 0.0194 | 0.0278 | 0.0409 | 0.0541 | 44% |
| K–F | 2.728 | 1 | 0.0087 | 0.0127 | 0.0213 | 0.0307 | 0.0452 | 0.0599 | 48% |
| K–F | 2.741 | 1 | 0.0101 | 0.0155 | 0.0266 | 0.0386 | 0.0571 | 0.0757 | 38% |
| K–F | 2.746 | 1 | 0.0070 | 0.0109 | 0.0182 | 0.0262 | 0.0384 | 0.0508 | 33% |
| K–F | 2.747 | 1 | 0.0081 | 0.0121 | 0.0203 | 0.0293 | 0.0431 | 0.0570 | 36% |
| K–F | 2.749 | 1 | 0.0083 | 0.0114 | 0.0186 | 0.0266 | 0.0391 | 0.0517 | 42% |
| K–F | 2.766 | 1 | 0.0083 | 0.0117 | 0.0192 | 0.0275 | 0.0404 | 0.0535 | 41% |
| K–F | 2.767 | 1 | 0.0078 | 0.0121 | 0.0202 | 0.0291 | 0.0429 | 0.0567 | 31% |
| K–F | 2.771 | 1 | 0.0102 | 0.0152 | 0.0261 | 0.0378 | 0.0559 | 0.0741 | 42% |
| K–F | 2.801 | 1 | 0.0084 | 0.0127 | 0.0213 | 0.0307 | 0.0451 | 0.0598 | 27% |
| K–F | 2.802 | 1 | 0.0081 | 0.0136 | 0.0234 | 0.0339 | 0.0501 | 0.0663 | 26% |
| K–F | 2.828 | 1 | 0.0116 | 0.0192 | 0.0341 | 0.0498 | 0.0739 | 0.0981 | 29% |
| K–F | 2.843 | 1 | 0.0107 | 0.0171 | 0.0299 | 0.0435 | 0.0644 | 0.0854 | 25% |
| K–F | 2.846 | 1 | 0.0119 | 0.0193 | 0.0341 | 0.0498 | 0.0739 | 0.0981 | 26% |
| K–F | 2.880 | 1 | 0.0129 | 0.0259 | 0.0474 | 0.0698 | 0.1039 | 0.1381 | 4% |
| K–F | 2.935 | 1 | 0.0114 | 0.0229 | 0.0417 | 0.0613 | 0.0912 | 0.1211 | 2% |
| K–F | 2.938 | 1 | 0.0114 | 0.0192 | 0.0340 | 0.0497 | 0.0737 | 0.0978 | 13% |
| K–F | 2.945 | 1 | 0.0113 | 0.0199 | 0.0355 | 0.0520 | 0.0771 | 0.1024 | 7% |
| Rb–F | 2.584 | 1 | 0.0039 | 0.0046 | 0.0065 | 0.0088 | 0.0125 | 0.0163 | 75% |
| Rb–F | 2.652 | 1 | 0.0050 | 0.0059 | 0.0085 | 0.0118 | 0.0169 | 0.0223 | 76% |
| Rb–F | 2.671 | 1 | 0.0051 | 0.0063 | 0.0094 | 0.0131 | 0.0190 | 0.0250 | 70% |
| Rb–F | 2.682 | 1 | 0.0051 | 0.0068 | 0.0105 | 0.0148 | 0.0215 | 0.0283 | 69% |
| Rb–F | 2.700 | 1 | 0.0055 | 0.0072 | 0.0114 | 0.0160 | 0.0234 | 0.0308 | 83% |
| Rb–F | 2.701 | 1 | 0.0053 | 0.0069 | 0.0107 | 0.0150 | 0.0219 | 0.0288 | 58% |
| Rb–F | 2.737 | 1 | 0.0059 | 0.0075 | 0.0118 | 0.0166 | 0.0242 | 0.0319 | 60% |
| Rb–F | 2.749 | 1 | 0.0059 | 0.0076 | 0.0119 | 0.0168 | 0.0244 | 0.0322 | 60% |
| Rb–F | 2.756 | 1 | 0.0058 | 0.0079 | 0.0127 | 0.0180 | 0.0263 | 0.0348 | 58% |
| Rb–F | 2.765 | 1 | 0.0063 | 0.0083 | 0.0133 | 0.0189 | 0.0276 | 0.0365 | 70% |
| Rb–F | 2.781 | 1 | 0.0068 | 0.0093 | 0.0151 | 0.0216 | 0.0316 | 0.0418 | 65% |
| Rb–F | 2.784 | 1 | 0.0064 | 0.0094 | 0.0155 | 0.0223 | 0.0327 | 0.0433 | 50% |
| Rb–F | 2.790 | 1 | 0.0063 | 0.0082 | 0.0130 | 0.0185 | 0.0271 | 0.0358 | 52% |
| Rb–F | 2.794 | 1 | 0.0070 | 0.0094 | 0.0153 | 0.0220 | 0.0322 | 0.0427 | 61% |
| Rb–F | 2.795 | 1 | 0.0065 | 0.0093 | 0.0153 | 0.0219 | 0.0322 | 0.0426 | 57% |
| Rb–F | 2.798 | 1 | 0.0058 | 0.0083 | 0.0134 | 0.0192 | 0.0280 | 0.0371 | 49% |
| Rb–F | 2.806 | 1 | 0.0065 | 0.0091 | 0.0148 | 0.0212 | 0.0311 | 0.0412 | 50% |
| Rb–F | 2.810 | 1 | 0.0061 | 0.0094 | 0.0158 | 0.0228 | 0.0335 | 0.0443 | 53% |
| Rb–F | 2.819 | 1 | 0.0073 | 0.0102 | 0.0170 | 0.0244 | 0.0359 | 0.0475 | 55% |
| Rb–F | 2.824 | 1 | 0.0080 | 0.0123 | 0.0212 | 0.0307 | 0.0453 | 0.0601 | 52% |
| Rb–F | 2.827 | 1 | 0.0065 | 0.0097 | 0.0162 | 0.0232 | 0.0341 | 0.0451 | 51% |
| Rb–F | 2.831 | 1 | 0.0058 | 0.0089 | 0.0149 | 0.0214 | 0.0315 | 0.0416 | 41% |
| Rb–F | 2.835 | 1 | 0.0069 | 0.0096 | 0.0158 | 0.0227 | 0.0333 | 0.0441 | 47% |
| Rb–F | 2.851 | 1 | 0.0067 | 0.0101 | 0.0168 | 0.0241 | 0.0355 | 0.0469 | 33% |
| Rb–F | 2.852 | 1 | 0.0077 | 0.0114 | 0.0193 | 0.0280 | 0.0412 | 0.0546 | 54% |
| Rb–F | 2.853 | 1 | 0.0067 | 0.0105 | 0.0179 | 0.0258 | 0.0380 | 0.0503 | 50% |
| Rb–F | 2.858 | 1 | 0.0080 | 0.0121 | 0.0206 | 0.0298 | 0.0440 | 0.0583 | 45% |
| Rb–F | 2.866 | 1 | 0.0080 | 0.0120 | 0.0204 | 0.0295 | 0.0436 | 0.0578 | 49% |
| Rb–F | 2.870 | 1 | 0.0055 | 0.0091 | 0.0153 | 0.0219 | 0.0322 | 0.0426 | 35% |
| Rb–F | 2.881 | 1 | 0.0084 | 0.0133 | 0.0232 | 0.0338 | 0.0499 | 0.0662 | 41% |
| Rb–F | 2.906 | 1 | 0.0092 | 0.0156 | 0.0277 | 0.0404 | 0.0600 | 0.0796 | 45% |
| Rb–F | 2.929 | 1 | 0.0085 | 0.0135 | 0.0234 | 0.0341 | 0.0504 | 0.0669 | 39% |
| Rb–F | 2.950 | 1 | 0.0079 | 0.0171 | 0.0311 | 0.0456 | 0.0677 | 0.0899 | 19% |
| Rb–F | 2.967 | 1 | 0.0071 | 0.0151 | 0.0274 | 0.0401 | 0.0594 | 0.0789 | 25% |
| Rb–F | 2.981 | 1 | 0.0094 | 0.0158 | 0.0279 | 0.0408 | 0.0605 | 0.0804 | 30% |
| Rb–F | 2.984 | 1 | 0.0092 | 0.0153 | 0.0270 | 0.0395 | 0.0585 | 0.0777 | 24% |
| Rb–F | 3.027 | 1 | 0.0092 | 0.0170 | 0.0305 | 0.0446 | 0.0662 | 0.0880 | 19% |
| Rb–F | 3.038 | 1 | 0.0075 | 0.0133 | 0.0234 | 0.0340 | 0.0504 | 0.0668 | 17% |
| Rb–F | 3.040 | 1 | 0.0101 | 0.0225 | 0.0416 | 0.0613 | 0.0913 | 0.1214 | 6% |
| Rb–F | 3.056 | 1 | 0.0083 | 0.0201 | 0.0373 | 0.0549 | 0.0817 | 0.1086 | 6% |
| Rb–F | 3.131 | 1 | 0.0155 | 0.0418 | 0.0801 | 0.1190 | 0.1779 | 0.2368 | −2% |
| Rb–F | 3.139 | 1 | 0.0145 | 0.0344 | 0.0652 | 0.0968 | 0.1445 | 0.1923 | 4% |
| Rb–F | 3.179 | 1 | 0.0109 | 0.0224 | 0.0413 | 0.0609 | 0.0907 | 0.1206 | 3% |
| Rb–F | 3.253 | 1 | 0.0126 | 0.0278 | 0.0519 | 0.0768 | 0.1145 | 0.1523 | 1% |
| Rb–F | 3.292 | 1 | 0.0108 | 0.0210 | 0.0385 | 0.0567 | 0.0843 | 0.1121 | 1% |
| Rb–F | 3.333 | 1 | 0.0088 | 0.0212 | 0.0395 | 0.0583 | 0.0868 | 0.1154 | −8% |
| Rb–F | 3.455 | 1 | 0.0189 | 0.0570 | 0.1104 | 0.1646 | 0.2461 | 0.3278 | −36% |
| Au–F | 2.283 | 1 | 0.0042 | 0.0056 | 0.0085 | 0.0118 | 0.0171 | 0.0225 | 70% |
| Hg–F | 2.138 | 1 | 0.0026 | 0.0028 | 0.0034 | 0.0043 | 0.0059 | 0.0076 | 86% |
| Hg–F | 2.149 | 1 | 0.0027 | 0.0028 | 0.0034 | 0.0043 | 0.0058 | 0.0075 | 88% |
| Hg–F | 2.163 | 1 | 0.0028 | 0.0030 | 0.0037 | 0.0047 | 0.0064 | 0.0083 | 85% |
| Hg–F | 2.187 | 1 | 0.0031 | 0.0032 | 0.0040 | 0.0052 | 0.0071 | 0.0092 | 82% |
| Hg–F | 2.206 | 1 | 0.0031 | 0.0034 | 0.0044 | 0.0058 | 0.0080 | 0.0104 | 79% |
| Hg–F | 2.220 | 1 | 0.0031 | 0.0034 | 0.0045 | 0.0059 | 0.0083 | 0.0108 | 86% |
| Hg–F | 2.222 | 1 | 0.0034 | 0.0037 | 0.0048 | 0.0064 | 0.0090 | 0.0117 | 79% |
| Hg–F | 2.248 | 1 | 0.0032 | 0.0036 | 0.0048 | 0.0063 | 0.0089 | 0.0115 | 77% |
| Hg–F | 2.260 | 1 | 0.0034 | 0.0037 | 0.0049 | 0.0064 | 0.0090 | 0.0118 | 75% |
| Hg–F | 2.279 | 1 | 0.0037 | 0.0043 | 0.0060 | 0.0081 | 0.0115 | 0.0150 | 76% |
| Hg–F | 2.300 | 1 | 0.0041 | 0.0049 | 0.0070 | 0.0096 | 0.0138 | 0.0181 | 75% |
| Hg–F | 2.310 | 1 | 0.0041 | 0.0050 | 0.0073 | 0.0100 | 0.0144 | 0.0190 | 73% |
| Hg–F | 2.342 | 1 | 0.0041 | 0.0052 | 0.0079 | 0.0110 | 0.0158 | 0.0208 | 72% |
| Hg–F | 2.345 | 1 | 0.0046 | 0.0060 | 0.0093 | 0.0130 | 0.0189 | 0.0248 | 68% |
| Hg–F | 2.351 | 1 | 0.0046 | 0.0057 | 0.0086 | 0.0120 | 0.0174 | 0.0229 | 70% |
| Hg–F | 2.355 | 1 | 0.0047 | 0.0061 | 0.0093 | 0.0130 | 0.0189 | 0.0249 | 63% |
| Hg–F | 2.371 | 1 | 0.0050 | 0.0071 | 0.0113 | 0.0161 | 0.0234 | 0.0310 | 60% |
| Hg–F | 2.407 | 1 | 0.0061 | 0.0085 | 0.0140 | 0.0200 | 0.0294 | 0.0389 | 59% |
| Hg–F | 2.505 | 1 | 0.0055 | 0.0077 | 0.0126 | 0.0179 | 0.0262 | 0.0347 | 53% |
| Hg–F | 2.532 | 1 | 0.0063 | 0.0097 | 0.0163 | 0.0235 | 0.0346 | 0.0458 | 49% |
| Hg–F | 2.622 | 1 | 0.0070 | 0.0110 | 0.0188 | 0.0272 | 0.0402 | 0.0533 | 44% |
| Hg–F | 2.633 | 1 | 0.0073 | 0.0122 | 0.0212 | 0.0309 | 0.0457 | 0.0606 | 49% |
| Hg–F | 2.712 | 1 | 0.0087 | 0.0182 | 0.0333 | 0.0491 | 0.0730 | 0.0970 | 17% |
| Tl–F | 2.109 | 1 | 0.0024 | 0.0025 | 0.0029 | 0.0035 | 0.0047 | 0.0060 | 89% |
| Tl–F | 2.115 | 1 | 0.0024 | 0.0025 | 0.0028 | 0.0034 | 0.0045 | 0.0058 | 92% |
| Tl–F | 2.118 | 1 | 0.0024 | 0.0025 | 0.0028 | 0.0035 | 0.0046 | 0.0058 | 90% |
| Tl–F | 2.127 | 1 | 0.0024 | 0.0025 | 0.0029 | 0.0036 | 0.0048 | 0.0061 | 89% |
| Tl–F | 2.128 | 1 | 0.0025 | 0.0025 | 0.0029 | 0.0035 | 0.0047 | 0.0059 | 91% |
| Tl–F | 2.132 | 1 | 0.0026 | 0.0026 | 0.0031 | 0.0038 | 0.0051 | 0.0065 | 89% |
| Tl–F | 2.155 | 1 | 0.0027 | 0.0028 | 0.0033 | 0.0041 | 0.0055 | 0.0071 | 87% |
| Tl–F | 2.156 | 1 | 0.0027 | 0.0028 | 0.0032 | 0.0040 | 0.0054 | 0.0070 | 85% |
| Tl–F | 2.164 | 1 | 0.0027 | 0.0028 | 0.0033 | 0.0041 | 0.0056 | 0.0072 | 87% |
| Tl–F | 2.169 | 1 | 0.0028 | 0.0028 | 0.0034 | 0.0042 | 0.0057 | 0.0074 | 88% |
| Tl–F | 2.175 | 1 | 0.0028 | 0.0029 | 0.0035 | 0.0045 | 0.0061 | 0.0079 | 86% |
| Tl–F | 2.181 | 1 | 0.0028 | 0.0029 | 0.0035 | 0.0044 | 0.0060 | 0.0078 | 85% |
| Tl–F | 2.181 | 1 | 0.0029 | 0.0032 | 0.0040 | 0.0052 | 0.0071 | 0.0092 | 86% |
| Tl–F | 2.185 | 1 | 0.0028 | 0.0029 | 0.0035 | 0.0045 | 0.0061 | 0.0078 | 86% |
| Tl–F | 2.191 | 1 | 0.0029 | 0.0030 | 0.0037 | 0.0047 | 0.0065 | 0.0084 | 85% |
| Tl–F | 2.201 | 1 | 0.0030 | 0.0032 | 0.0040 | 0.0051 | 0.0071 | 0.0092 | 83% |
| Tl–F | 2.206 | 1 | 0.0031 | 0.0034 | 0.0043 | 0.0056 | 0.0078 | 0.0101 | 84% |
| Tl–F | 2.212 | 1 | 0.0031 | 0.0033 | 0.0042 | 0.0054 | 0.0075 | 0.0098 | 83% |
| Tl–F | 2.234 | 1 | 0.0034 | 0.0038 | 0.0050 | 0.0067 | 0.0094 | 0.0123 | 80% |
| Tl–F | 2.327 | 1 | 0.0043 | 0.0050 | 0.0072 | 0.0099 | 0.0142 | 0.0187 | 73% |
| Tl–F | 2.346 | 1 | 0.0051 | 0.0067 | 0.0106 | 0.0150 | 0.0218 | 0.0288 | 73% |
| Tl–F | 2.377 | 1 | 0.0050 | 0.0063 | 0.0098 | 0.0137 | 0.0200 | 0.0263 | 70% |
| Tl–F | 2.440 | 1 | 0.0053 | 0.0073 | 0.0117 | 0.0166 | 0.0243 | 0.0321 | 51% |
| Tl–F | 2.487 | 1 | 0.0055 | 0.0071 | 0.0111 | 0.0157 | 0.0229 | 0.0303 | 71% |
| Tl–F | 2.497 | 1 | 0.0054 | 0.0079 | 0.0128 | 0.0183 | 0.0268 | 0.0354 | 49% |
| Tl–F | 2.547 | 1 | 0.0051 | 0.0077 | 0.0125 | 0.0179 | 0.0262 | 0.0347 | 61% |
| Tl–F | 2.607 | 1 | 0.0065 | 0.0106 | 0.0181 | 0.0263 | 0.0388 | 0.0515 | 53% |
| Tl–F | 2.727 | 1 | 0.0071 | 0.0121 | 0.0210 | 0.0306 | 0.0452 | 0.0600 | 30% |
| Au–Au | 2.662 | 1 | 0.0012 | 0.0018 | 0.0031 | 0.0044 | 0.0065 | 0.0086 | 85% |
| Au–Au | 2.673 | 1 | 0.0012 | 0.0018 | 0.0031 | 0.0045 | 0.0066 | 0.0087 | 80% |
| Au–Au | 2.694 | 1 | 0.0013 | 0.0019 | 0.0033 | 0.0047 | 0.0070 | 0.0092 | 76% |
| Au–Au | 2.694 | 1 | 0.0013 | 0.0020 | 0.0035 | 0.0051 | 0.0076 | 0.0100 | 78% |
| Au–Au | 2.699 | 1 | 0.0013 | 0.0020 | 0.0035 | 0.0050 | 0.0074 | 0.0098 | 76% |
| Au–Au | 2.734 | 1 | 0.0014 | 0.0022 | 0.0038 | 0.0055 | 0.0082 | 0.0109 | 75% |
| Au–Au | 2.768 | 1 | 0.0016 | 0.0029 | 0.0053 | 0.0078 | 0.0116 | 0.0154 | 76% |
| Au–Au | 2.798 | 1 | 0.0017 | 0.0032 | 0.0059 | 0.0086 | 0.0128 | 0.0170 | 67% |
| Au–Au | 2.892 | 1 | 0.0021 | 0.0045 | 0.0084 | 0.0125 | 0.0186 | 0.0248 | 55% |
| Au–Au | 2.906 | 1 | 0.0021 | 0.0046 | 0.0085 | 0.0126 | 0.0188 | 0.0250 | 61% |
| Au–Au | 2.952 | 1 | 0.0025 | 0.0059 | 0.0112 | 0.0167 | 0.0249 | 0.0332 | 53% |
| Au–Au | 2.952 | 1 | 0.0025 | 0.0058 | 0.0109 | 0.0162 | 0.0242 | 0.0322 | 61% |
| Au–Au | 2.957 | 1 | 0.0028 | 0.0073 | 0.0140 | 0.0209 | 0.0312 | 0.0416 | 48% |
| Au–Au | 3.053 | 1 | 0.0030 | 0.0087 | 0.0167 | 0.0249 | 0.0373 | 0.0497 | 30% |
| Au–Au | 3.137 | 1 | 0.0049 | 0.0169 | 0.0332 | 0.0496 | 0.0743 | 0.0990 | 6% |
| Au–Au | 3.155 | 1 | 0.0037 | 0.0113 | 0.0220 | 0.0328 | 0.0491 | 0.0655 | 28% |
| Au–Au | 3.155 | 1 | 0.0031 | 0.0089 | 0.0172 | 0.0256 | 0.0382 | 0.0509 | 25% |
| Hg–Au | 2.647 | 1 | 0.0012 | 0.0018 | 0.0030 | 0.0044 | 0.0064 | 0.0085 | 85% |
| Hg–Au | 2.659 | 1 | 0.0012 | 0.0019 | 0.0032 | 0.0046 | 0.0068 | 0.0090 | 84% |
| Hg–Au | 2.673 | 1 | 0.0013 | 0.0020 | 0.0035 | 0.0051 | 0.0076 | 0.0100 | 79% |
| Hg–Au | 2.684 | 1 | 0.0013 | 0.0020 | 0.0033 | 0.0049 | 0.0072 | 0.0095 | 78% |
| Hg–Au | 2.697 | 1 | 0.0014 | 0.0021 | 0.0037 | 0.0054 | 0.0081 | 0.0107 | 79% |
| Hg–Au | 2.735 | 1 | 0.0014 | 0.0023 | 0.0040 | 0.0059 | 0.0087 | 0.0115 | 77% |
| Hg–Au | 2.766 | 1 | 0.0017 | 0.0031 | 0.0056 | 0.0083 | 0.0123 | 0.0163 | 69% |
| Hg–Au | 2.776 | 1 | 0.0016 | 0.0030 | 0.0055 | 0.0081 | 0.0120 | 0.0160 | 67% |
| Hg–Au | 2.803 | 1 | 0.0019 | 0.0037 | 0.0069 | 0.0102 | 0.0152 | 0.0202 | 63% |
| Hg–Au | 2.807 | 1 | 0.0017 | 0.0031 | 0.0057 | 0.0084 | 0.0125 | 0.0166 | 74% |
| Hg–Au | 2.809 | 1 | 0.0017 | 0.0034 | 0.0061 | 0.0091 | 0.0135 | 0.0179 | 59% |
| Hg–Au | 2.820 | 1 | 0.0019 | 0.0039 | 0.0073 | 0.0108 | 0.0161 | 0.0214 | 59% |
| Hg–Au | 2.825 | 1 | 0.0017 | 0.0032 | 0.0058 | 0.0086 | 0.0128 | 0.0170 | 64% |
| Hg–Au | 2.861 | 1 | 0.0020 | 0.0040 | 0.0075 | 0.0111 | 0.0165 | 0.0220 | 64% |
| Hg–Au | 2.876 | 1 | 0.0021 | 0.0046 | 0.0086 | 0.0128 | 0.0191 | 0.0254 | 53% |
| Hg–Au | 2.964 | 1 | 0.0032 | 0.0096 | 0.0186 | 0.0277 | 0.0415 | 0.0553 | 21% |
| Hg–Au | 2.986 | 1 | 0.0029 | 0.0074 | 0.0143 | 0.0213 | 0.0318 | 0.0423 | 52% |
| Hg–Au | 3.028 | 1 | 0.0029 | 0.0078 | 0.0150 | 0.0223 | 0.0333 | 0.0444 | 41% |
| Hg–Au | 3.074 | 1 | 0.0032 | 0.0090 | 0.0174 | 0.0260 | 0.0389 | 0.0518 | 42% |
| Tl–Au | 2.657 | 1 | 0.0012 | 0.0017 | 0.0029 | 0.0042 | 0.0063 | 0.0083 | 80% |
| Tl–Au | 2.683 | 1 | 0.0013 | 0.0019 | 0.0033 | 0.0049 | 0.0072 | 0.0095 | 79% |
| Tl–Au | 2.770 | 1 | 0.0018 | 0.0039 | 0.0072 | 0.0106 | 0.0158 | 0.0210 | 68% |
| Tl–Au | 2.842 | 1 | 0.0018 | 0.0038 | 0.0070 | 0.0103 | 0.0153 | 0.0204 | 60% |
| Tl–Au | 2.870 | 1 | 0.0026 | 0.0071 | 0.0136 | 0.0202 | 0.0302 | 0.0402 | 47% |
| Tl–Au | 2.897 | 1 | 0.0025 | 0.0063 | 0.0121 | 0.0180 | 0.0269 | 0.0358 | 37% |
| Tl–Au | 3.480 | 1 | 0.0025 | 0.0067 | 0.0128 | 0.0190 | 0.0285 | 0.0379 | 38% |

Where a shell is narrow, a measurement sees its thermal σ² and the static variance of its lengths added together. By kind, and split at any gap of over 0.2 Å, these are:

| Pair | Contacts in the primitive cell | Mean length (Å) | Static variance (Å²) | Thermal σ² at 20 K (Å²) | At 300 K | Range of lengths (Å) | Range of σ² at 300 K |
| --- | --- | --- | --- | --- | --- | --- | --- |
| F–F | 1 | 2.568 | 0.0000 | 0.0056 | 0.0112 | 2.568 to 2.568 | 0.0112 to 0.0112 |
| K–F | 41 | 2.699 | 0.0142 | 0.0080 | 0.0274 | 2.501 to 2.945 | 0.0107 to 0.0698 |
| Rb–F | 47 | 2.897 | 0.0344 | 0.0079 | 0.0362 | 2.584 to 3.455 | 0.0088 to 0.1646 |
| Au–F | 1 | 2.283 | 0.0000 | 0.0042 | 0.0118 | 2.283 to 2.283 | 0.0118 to 0.0118 |
| Hg–F | 23 | 2.342 | 0.0249 | 0.0045 | 0.0135 | 2.138 to 2.712 | 0.0043 to 0.0491 |
| Tl–F | 28 | 2.268 | 0.0278 | 0.0036 | 0.0089 | 2.109 to 2.727 | 0.0034 to 0.0306 |
| Au–Au | 17 | 2.875 | 0.0292 | 0.0022 | 0.0152 | 2.662 to 3.155 | 0.0044 to 0.0496 |
| Hg–Au | 19 | 2.815 | 0.0150 | 0.0019 | 0.0113 | 2.647 to 3.074 | 0.0044 to 0.0277 |
| Tl–Au from 2.66 Å | 6 | 2.786 | 0.0083 | 0.0019 | 0.0114 | 2.657 to 2.897 | 0.0042 to 0.0202 |
| Tl–Au from 3.48 Å | 1 | 3.480 | 0.0000 | 0.0025 | 0.0190 | 3.480 to 3.480 | 0.0190 to 0.0190 |

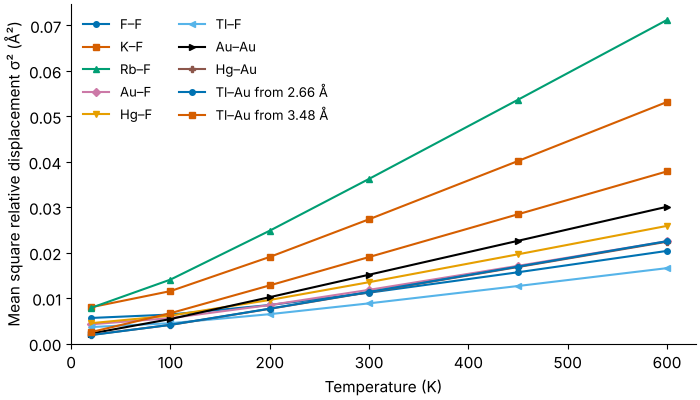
The mean σ² of each kind of near contact in F1. A stiff bond has a small value that rises slowly.

### Pair distribution

Every pair within 13.5 Å adds a Gaussian of variance σ² at its distance. With ρᵢⱼ(r) the pairs of two elements per Å and per atom, each counted from both of its atoms, ρ the atoms per Å³ and w an element's weight, G(r) = Σ wᵢ·wⱼ·ρᵢⱼ(r)/(⟨w⟩²·r) − 4πr·ρ. Here ρ = 1/18.799. For X-rays w is taken as the atomic number, and for neutrons it is the natural element's scattering length in pymatgen's table. At 300 K, in 1/Å²:

| r (Å) | X-rays | neutrons |
| --- | --- | --- |
| 1.20 | −0.80 | −0.80 |
| 1.30 | −0.87 | −0.87 |
| 1.40 | −0.94 | −0.94 |
| 1.50 | −1.00 | −1.00 |
| 1.60 | −1.07 | −1.07 |
| 1.70 | −1.14 | −1.14 |
| 1.80 | −1.20 | −1.20 |
| 1.90 | −1.27 | −1.27 |
| 2.00 | −1.24 | −1.15 |
| 2.10 | −0.48 | 0.38 |
| 2.20 | −0.16 | 1.20 |
| 2.30 | −0.77 | 0.15 |
| 2.40 | −1.07 | −0.36 |
| 2.50 | −0.92 | −0.29 |
| 2.60 | 1.92 | 0.87 |
| 2.70 | 5.71 | 2.36 |
| 2.80 | 4.29 | 2.02 |
| 2.90 | 2.37 | 1.21 |
| 3.00 | 0.82 | 0.37 |
| 3.10 | −0.14 | −0.25 |
| 3.20 | −0.61 | −0.60 |
| 3.30 | −0.65 | −0.68 |
| 3.40 | −0.29 | −0.51 |
| 3.50 | 0.11 | −0.28 |
| 3.60 | 0.24 | −0.18 |
| 3.70 | 0.24 | −0.17 |
| 3.80 | 0.18 | −0.21 |
| 3.90 | 0.06 | −0.28 |
| 4.00 | 0.08 | −0.27 |
| 4.10 | 0.23 | −0.18 |
| 4.20 | 0.29 | −0.10 |
| 4.30 | 0.21 | −0.11 |
| 4.40 | 0.13 | −0.14 |
| 4.50 | 0.20 | −0.09 |
| 4.60 | 0.47 | 0.14 |
| 4.70 | 0.81 | 0.47 |
| 4.80 | 1.03 | 0.71 |
| 4.90 | 1.09 | 0.76 |
| 5.00 | 1.06 | 0.67 |
| 5.10 | 0.87 | 0.48 |
| 5.20 | 0.73 | 0.28 |
| 5.30 | 0.56 | 0.10 |
| 5.40 | −0.12 | −0.19 |
| 5.50 | −0.68 | −0.40 |
| 5.60 | −0.95 | −0.51 |
| 5.70 | −1.14 | −0.61 |
| 5.80 | −1.18 | −0.62 |
| 5.90 | −1.05 | −0.52 |
| 6.00 | −0.81 | −0.36 |
| 6.10 | −0.58 | −0.19 |
| 6.20 | −0.41 | −0.04 |
| 6.30 | −0.26 | 0.11 |
| 6.40 | −0.12 | 0.20 |
| 6.50 | −0.07 | 0.19 |
| 6.60 | −0.03 | 0.15 |
| 6.70 | 0.21 | 0.22 |
| 6.80 | 0.69 | 0.42 |
| 6.90 | 1.20 | 0.61 |
| 7.00 | 1.37 | 0.64 |
| 7.10 | 1.07 | 0.46 |
| 7.20 | 0.57 | 0.21 |
| 7.30 | 0.19 | 0.03 |
| 7.40 | −0.04 | −0.06 |
| 7.50 | −0.17 | −0.11 |
| 7.60 | −0.17 | −0.13 |
| 7.70 | −0.01 | −0.10 |
| 7.80 | 0.15 | −0.07 |
| 7.90 | 0.10 | −0.08 |
| 8.00 | −0.07 | −0.11 |

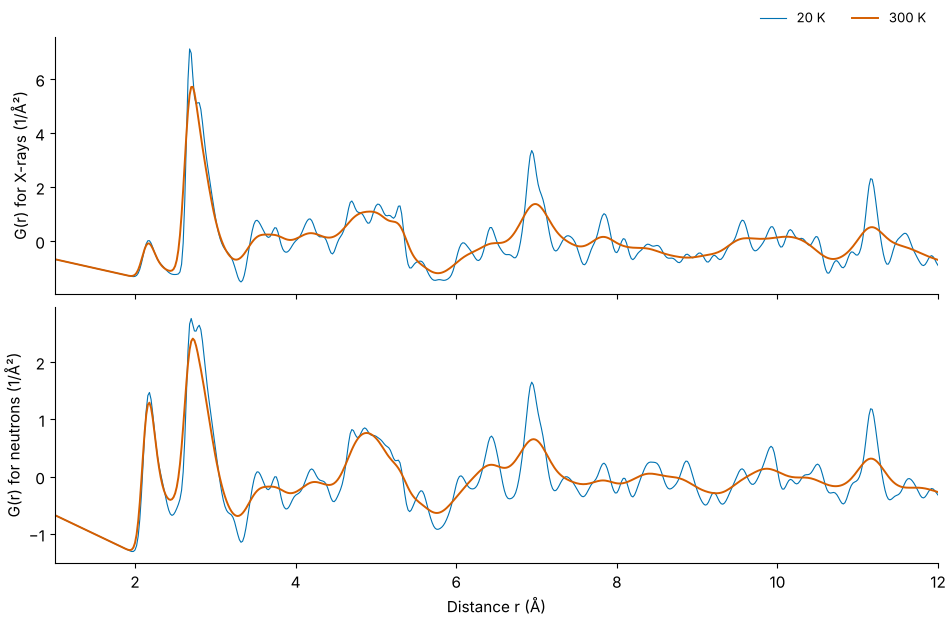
The reduced pair distribution function of F1 at 20 and 300 K, weighted for X-rays and for neutrons. The peaks' widths come from harmonic vibration alone, with no instrument's blur.

### Kinetic energies and isotopes

An atom's kinetic energy K is half of its share of every mode's energy, and its mean force constant is its mass times its mean square angular frequency. K exceeds the classical 3kT/2 by an amount that, when hot, goes as the force constant over the mass, so among one element's sites the stiffest draws the heavy isotopes most. Modes too soft to count elsewhere are given their classical energy here. For a nominal isotope one unit heavier than the element's mean mass m, whether or not it has one, ln β = (K/kT − 3/2)/(m + 1), to first order in the mass. For the first site below at 300 K that is (43.386/25.852 − 1.5)/(19.00 + 1) = 8.91×10⁻³. Between two phases at equilibrium the difference of their 1000 ln β is the vibrational part of the fractionation, per thousand. In the heaviest elements the nucleus's size matters more.

| Element | Atoms | Nearest neighbour (Å) | K at 20 K (meV) | K at 300 K | K at 600 K | Force constant (N/m) | 1000 ln β at 300 K | At 600 K |
| --- | --- | --- | --- | --- | --- | --- | --- | --- |
| F | 1 | 2.220 | 21.441 | 43.386 | 79.927 | 72 | 8.91 | 2.29 |
| F | 1 | 2.187 | 20.121 | 42.702 | 79.564 | 61 | 7.59 | 1.94 |
| F | 1 | 2.127 | 23.412 | 44.516 | 80.544 | 91 | 11.10 | 2.89 |
| F | 1 | 2.118 | 22.619 | 44.289 | 80.423 | 88 | 10.66 | 2.77 |
| F | 1 | 2.149 | 21.804 | 43.558 | 80.021 | 75 | 9.24 | 2.38 |
| F | 1 | 2.156 | 21.267 | 43.363 | 79.918 | 72 | 8.87 | 2.28 |
| F | 1 | 2.109 | 24.052 | 44.647 | 80.601 | 93 | 11.35 | 2.94 |
| F | 1 | 2.206 | 23.268 | 43.961 | 80.220 | 81 | 10.02 | 2.58 |
| F | 1 | 2.206 | 19.708 | 42.672 | 79.553 | 61 | 7.53 | 1.93 |
| F | 1 | 2.300 | 19.883 | 42.408 | 79.403 | 56 | 7.02 | 1.79 |
| F | 1 | 2.351 | 17.889 | 41.732 | 79.055 | 45 | 5.71 | 1.45 |
| F | 1 | 2.115 | 21.835 | 43.940 | 80.240 | 82 | 9.98 | 2.60 |
| F | 1 | 2.283 | 19.137 | 42.204 | 79.299 | 53 | 6.63 | 1.69 |
| F | 1 | 2.279 | 20.071 | 42.592 | 79.503 | 59 | 7.38 | 1.88 |
| F | 1 | 2.132 | 21.212 | 43.535 | 80.018 | 75 | 9.20 | 2.38 |
| F | 1 | 2.201 | 23.936 | 44.156 | 80.326 | 84 | 10.40 | 2.68 |
| F | 1 | 2.222 | 19.022 | 42.268 | 79.337 | 54 | 6.75 | 1.72 |
| F | 1 | 2.310 | 20.596 | 42.726 | 79.570 | 61 | 7.64 | 1.95 |
| F | 1 | 2.163 | 20.553 | 43.059 | 79.757 | 67 | 8.28 | 2.13 |
| F | 1 | 2.155 | 19.483 | 42.890 | 79.677 | 65 | 7.95 | 2.05 |
| F | 1 | 2.169 | 20.259 | 43.087 | 79.779 | 68 | 8.33 | 2.15 |
| F | 1 | 2.181 | 19.167 | 42.779 | 79.620 | 63 | 7.74 | 2.00 |
| F | 1 | 2.355 | 18.671 | 41.940 | 79.161 | 49 | 6.12 | 1.55 |
| F | 1 | 2.185 | 20.480 | 43.076 | 79.770 | 67 | 8.31 | 2.14 |
| F | 1 | 2.181 | 20.492 | 43.284 | 79.884 | 71 | 8.72 | 2.25 |
| F | 1 | 2.175 | 22.748 | 43.799 | 80.143 | 79 | 9.71 | 2.50 |
| F | 1 | 2.234 | 23.044 | 43.613 | 80.031 | 75 | 9.35 | 2.39 |
| F | 1 | 2.128 | 23.953 | 44.503 | 80.525 | 91 | 11.07 | 2.87 |
| F | 1 | 2.164 | 20.239 | 43.147 | 79.812 | 69 | 8.45 | 2.18 |
| F | 1 | 2.212 | 20.875 | 42.982 | 79.710 | 65 | 8.13 | 2.08 |
| F | 1 | 2.191 | 21.768 | 43.402 | 79.935 | 72 | 8.94 | 2.30 |
| F | 1 | 2.138 | 21.110 | 43.581 | 80.040 | 76 | 9.29 | 2.40 |
| K | 1 | 2.550 | 13.026 | 40.424 | 78.387 | 52 | 1.59 | 0.40 |
| K | 1 | 2.501 | 12.902 | 40.483 | 78.419 | 54 | 1.64 | 0.42 |
| K | 1 | 2.533 | 13.168 | 40.528 | 78.441 | 55 | 1.69 | 0.43 |
| K | 1 | 2.519 | 12.955 | 40.420 | 78.385 | 52 | 1.58 | 0.40 |
| K | 1 | 2.577 | 11.363 | 40.013 | 78.179 | 39 | 1.19 | 0.30 |
| K | 1 | 2.656 | 12.225 | 40.160 | 78.252 | 43 | 1.33 | 0.34 |
| Rb | 1 | 2.682 | 7.727 | 39.367 | 77.852 | 40 | 0.26 | 0.07 |
| Rb | 1 | 2.765 | 7.990 | 39.396 | 77.866 | 42 | 0.28 | 0.07 |
| Rb | 1 | 2.737 | 8.767 | 39.525 | 77.931 | 51 | 0.33 | 0.08 |
| Rb | 1 | 2.701 | 8.301 | 39.449 | 77.893 | 46 | 0.30 | 0.08 |
| Rb | 1 | 2.671 | 7.697 | 39.376 | 77.857 | 41 | 0.27 | 0.07 |
| Rb | 1 | 2.584 | 8.422 | 39.579 | 77.960 | 55 | 0.36 | 0.09 |
| Au | 1 | 2.283 | 7.634 | 39.426 | 77.882 | 102 | 0.13 | 0.03 |
| Au | 1 | 2.657 | 9.110 | 39.676 | 78.008 | 141 | 0.18 | 0.04 |
| Au | 1 | 2.694 | 8.912 | 39.609 | 77.974 | 131 | 0.16 | 0.04 |
| Au | 1 | 2.694 | 8.658 | 39.541 | 77.940 | 120 | 0.15 | 0.04 |
| Au | 1 | 2.673 | 8.552 | 39.532 | 77.935 | 119 | 0.15 | 0.04 |
| Au | 1 | 2.659 | 8.945 | 39.663 | 78.002 | 139 | 0.17 | 0.04 |
| Au | 1 | 2.662 | 8.364 | 39.535 | 77.937 | 119 | 0.15 | 0.04 |
| Hg | 1 | 2.206 | 8.103 | 39.583 | 77.964 | 130 | 0.15 | 0.04 |
| Hg | 1 | 2.163 | 8.222 | 39.651 | 78.000 | 142 | 0.17 | 0.04 |
| Hg | 1 | 2.220 | 8.183 | 39.606 | 77.976 | 134 | 0.16 | 0.04 |
| Hg | 1 | 2.149 | 8.310 | 39.697 | 78.024 | 150 | 0.18 | 0.04 |
| Hg | 1 | 2.187 | 7.772 | 39.561 | 77.953 | 127 | 0.15 | 0.04 |
| Hg | 1 | 2.222 | 8.487 | 39.642 | 77.994 | 140 | 0.17 | 0.04 |
| Hg | 1 | 2.138 | 8.626 | 39.755 | 78.054 | 159 | 0.19 | 0.05 |
| Tl | 1 | 2.487 | 5.270 | 39.064 | 77.700 | 47 | 0.05 | 0.01 |
| Tl | 1 | 2.115 | 11.134 | 40.698 | 78.548 | 325 | 0.36 | 0.09 |
| Tl | 1 | 2.118 | 11.167 | 40.686 | 78.542 | 323 | 0.36 | 0.09 |
| Tl | 1 | 2.181 | 8.801 | 39.815 | 78.084 | 172 | 0.20 | 0.05 |
| Tl | 1 | 2.155 | 9.189 | 39.927 | 78.143 | 192 | 0.22 | 0.06 |
| Tl | 1 | 2.109 | 9.257 | 39.929 | 78.144 | 192 | 0.22 | 0.06 |

## Limits

As a test, six supercells were drawn from the harmonic phonons' own distribution of displacements, with zero-point motion. This is the rms force that the harmonic constants miss in them, as a share of the whole, at the first of 100, 300 and 600 K where it passes 40%. The test's supercell is smaller than the phonons', and has harmonic constants of its own. A large share need not shift an element's mean frequency much.

| T (K) | All atoms of F1 | K | Rb | Tl | Hg | Au | F |
| --- | --- | --- | --- | --- | --- | --- | --- |
| 300 | 42% | 46% | 54% | 37% | 42% | 39% | 44% |

The motion is harmonic, so the peaks are symmetric. These values have no error bar of their own. In F1 42% of the rms force at 300 K isn't harmonic, so its values at that temperature and above are rough. No separate long-range electric term is added to the phonons, so the splitting of longitudinal from transverse optical modes is missing at Γ and rough near it. The Rb–F shell has no clear end, as the next distance after 3.455 Å is 3.613 Å. The Tl–F shell has no clear end, as the next distance after 2.727 Å is 2.865 Å. The F–F shell has no clear end, as the next distance after 2.568 Å is 2.671 Å. A shell ends at the widest gap in its distances that begins within 1.35 times the shortest. For loose contacts a small change of structure can move that end far, so their counts and means can't be compared between polymorphs. The F–F contacts stop at 2.568 Å, and the next is at 2.671 Å. Neutrons are strongly absorbed by natural Hg, and that absorption is left out.
